# Band edges against the vacuum: K3TaNbRuO9, polymorph F1

The nominal charges in K3TaNbRuO9 are K +1, Ta +5, Nb +5, Ru +5 and O -2.

## Set-up

The slabs are cut from S67, the ordering of polymorph F1 that stands for the most weight at 300 K, 50%. Some spins start up and the others down, as in the lowest order that fits the crystal's cell. No other order or filling of the orbitals was tried in the slabs. U is 1.8 eV on Ru, as calculated for this crystal. The crystal's cell and atoms were relaxed without U, and are kept. The slabs are those of the surface energies, with the same indices.

A crystal's levels have no zero of their own, so a slab ties them to the vacuum. A thin slab's own levels are moved by its faces and by confinement, so the crystal's edges are carried into it instead, by the potential at the cores of the atoms in its middle. The ionisation energy runs from the valence top to the vacuum, and the electron affinity from the conduction bottom. Both depend on the face, through its dipole.

## The crystal

In r²SCAN+rVV10+U on a 2×2×2 mesh, VASP printed the potential at each atom's core, and the levels at the k-points of the two edges:

```
 average (electrostatic) potential at core
       1-117.5472       2-117.6019       3-117.5505       4-117.8606       5-117.7784
       6-117.8815       7-117.7859       8-117.9152       9-117.8717      10-117.7738
      11-117.8820      12-117.5187      13-117.8363      14-117.5429      15-117.8389
      16-117.7162      17-117.9464      18-117.7849      19-117.7921      20-117.5441
      21-117.5583      22-117.9474      23-117.5711      24-117.7780      25-117.5622
      26-117.5724      27-117.6074      28-117.6235      29-117.7793      30-117.8395
      31-117.9894      32-117.8073      33-117.8004      34-117.6027      35-117.7650
      36-117.7754      37 -78.5881      38 -78.5993      39 -78.6082      40 -78.6433
      41 -78.5874      42 -78.6130      43 -78.5973      44 -78.5753      45 -78.5900
      46 -78.5930      47 -78.5866      48 -78.5850      49-110.2406      50-110.2188
      51-110.2788      52-110.2226      53-100.8342      54-100.8639      55-100.8236
      56-100.8430      57 -95.1506      58 -95.0960      59 -95.1765      60 -95.1288

 spin component 1
 k-point     5 :       0.0000    0.0000    0.5000
  band No.  band energies     occupation 
    244       4.6482      1.00000
    245       4.6613      1.00000
    246       4.9464      1.00000
    247       6.3593      0.00000
    248       6.5377      0.00000
    249       6.5476      0.00000

 spin component 2
 k-point     1 :       0.0000    0.0000    0.0000
  band No.  band energies     occupation 
    244       4.4444      1.00000
    245       4.6901      1.00000
    246       4.7318      1.00000
    247       6.3199      0.00000
    248       6.5192      0.00000
    249       6.5436      0.00000
```

The highest filled level is 4.946 eV and the lowest empty one 6.320, on the crystal's own zero. The gap on this mesh is 1.374 eV.

## The (1 −1 1) face

The slab has 120 atoms in 2 repeats of the crystal, and as cut is 11.2 Å thick. No thicker one was run in DFT.

This is VASP's electrostatic energy of an electron, averaged over planes, on the slab's own zero. Each pair is a height above the slab's middle in Å and the energy in eV.

```
−12.87 4.678; −12.37 4.679; −11.87 4.679; −11.37 4.679; −10.87 4.680; −10.37 4.680; −9.87 4.681; −9.37 4.682; −8.87 4.683; −8.37 4.682; −7.87 4.676; −7.37 4.636; −6.87 4.379; −6.37 2.917; −5.87 1.595; −5.37 −2.443; −4.87 −5.660; −4.37 −5.485; −3.87 −7.329; −3.37 −5.733; −2.87 −5.274; −2.37 −5.043; −1.87 −5.810; −1.37 −5.453; −0.87 −6.063; −0.37 −5.608; 0.13 −5.931; 0.63 −5.792; 1.13 −6.054; 1.63 −6.361; 2.13 −5.976; 2.63 −5.769; 3.13 −5.981; 3.63 −6.925; 4.13 −6.923; 4.63 −5.705; 5.13 −6.010; 5.63 −0.684; 6.13 1.786; 6.63 3.242; 7.13 4.146; 7.63 4.276; 8.13 4.297; 8.63 4.301; 9.13 4.302; 9.63 4.302; 10.13 4.303; 10.63 4.303; 11.13 4.303; 11.63 4.303; 12.13 4.303; 12.63 4.303
```

The vacuum level, read 1.5 Å from the cell's edge, is 4.679 eV below the slab and 4.303 above it. It changes by 0.000 eV over the next 0.7 Å inward.

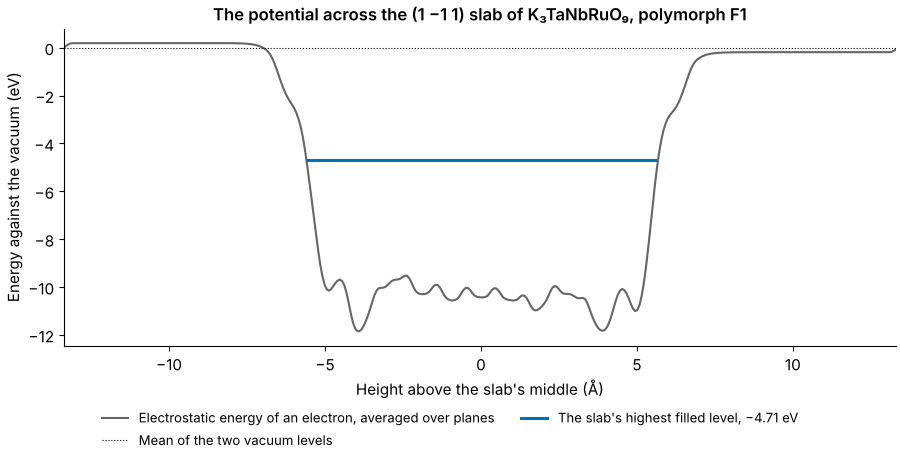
The potential across the (1 −1 1) slab in r²SCAN+rVV10+U, with the slab's own highest filled level. The step at the cell's edge is the dipole correction.

VASP printed the potential at each atom's core, and the levels at the k-points of the slab's highest filled one and its lowest empty one:

```
 average (electrostatic) potential at core
       1-125.2209       2-124.9262       3-122.8038       4-122.8070       5-124.6411
       6-124.5446       7-124.2381       8-124.5455       9-122.4237      10-123.1106
      11-123.8700      12-123.8554      13-123.8780      14-124.0717      15-124.0779
      16-123.9998      17-123.3157      18-123.5552      19-123.3321      20-123.5989
      21-124.5853      22-124.8208      23-123.4099      24-123.4690      25-123.2906
      26-123.2323      27-123.4339      28-123.4145      29-123.6777      30-123.6198
      31-123.9303      32-123.7794      33-123.1451      34-122.9083      35-124.0362
      36-124.1034      37-124.0838      38-123.9784      39-123.0988      40-122.9913
      41-124.1643      42-124.0807      43-123.9993      44-124.0742      45-123.4217
      46-123.5336      47-123.6694      48-123.6560      49-123.7987      50-123.7595
      51-125.1823      52-125.0522      53-123.7031      54-124.0136      55-123.6611
      56-123.9509      57-124.6202      58-124.5806      59-124.4928      60-124.3611
      61-124.2876      62-124.1337      63-122.8811      64-122.8094      65-124.5208
      66-124.6213      67-125.1769      68-124.9461      69-123.9599      70-123.2245
      71-125.8619      72-123.9316      73 -85.6070      74 -85.6638      75 -85.1155
      76 -85.2382      77 -84.9904      78 -85.1167      79 -85.0280      80 -85.0688
      81 -84.6536      82 -84.6749      83 -84.2875      84 -84.2930      85 -84.3396
      86 -84.4041      87 -84.8718      88 -84.8898      89 -85.4237      90 -85.4565
      91 -85.6540      92 -85.6718      93 -85.5858      94 -85.7214      95 -86.1245
      96 -86.1130      97-116.1252      98-116.1271      99-116.1973     100-116.3483
     101-116.5799     102-116.4640     103-116.6240     104-115.8123     105-106.0864
     106-106.2604     107-106.1972     108-106.8117     109-106.8536     110-106.8735
     111-106.7043     112-106.8071     113-100.4943     114-100.5127     115-100.3604
     116-101.1330     117-100.7824     118-100.8102     119-100.8899     120-101.6172

 spin component 2
 k-point     1 :       0.0000    0.0000    0.0000
  band No.  band energies     occupation 
    491      -0.7464      1.00000
    492      -0.6044      1.00000
    493      -0.2180      1.00000
    494       0.2066      0.00000
    495       0.2325      0.00000
    496       0.3701      0.00000

 spin component 2
 k-point     3 :       0.0000    0.5000    0.0000
  band No.  band energies     occupation 
    491      -0.7436      1.00000
    492      -0.6162      1.00000
    493      -0.2270      1.00000
    494       0.2014      0.00000
    495       0.2354      0.00000
    496       0.3745      0.00000
```

The potential at each atom's core, in eV, is compared with that at the same site of the crystal. The atoms marked as inner give the shift between the two zeros, and the others show how far the face's influence reaches.

| Atom | Height (Å) | In the slab | In the crystal | Shift | Inner |
| --- | --- | --- | --- | --- | --- |
| O 1 | −6.27 | −125.221 | −117.946 | −7.275 |  |
| O 2 | −6.14 | −124.926 | −117.765 | −7.161 |  |
| K 73 | −5.38 | −85.607 | −78.593 | −7.014 |  |
| K 74 | −5.33 | −85.664 | −78.643 | −7.020 |  |
| O 3 | −5.16 | −122.804 | −117.558 | −5.245 |  |
| O 4 | −5.16 | −122.807 | −117.550 | −5.257 |  |
| Ru 106 | −5.08 | −106.260 | −100.834 | −5.426 |  |
| Ru 105 | −5.04 | −106.086 | −100.843 | −5.243 |  |
| O 8 | −4.88 | −124.546 | −117.882 | −6.663 |  |
| O 7 | −4.85 | −124.238 | −117.779 | −6.459 |  |
| O 5 | −4.84 | −124.641 | −117.989 | −6.652 |  |
| O 6 | −4.81 | −124.545 | −117.836 | −6.708 |  |
| K 75 | −4.43 | −85.115 | −78.597 | −6.518 |  |
| K 76 | −4.42 | −85.238 | −78.588 | −6.650 |  |
| O 9 | −4.18 | −122.424 | −117.778 | −4.646 |  |
| O 10 | −4.13 | −123.111 | −117.882 | −5.229 |  |
| Nb 97 | −4.06 | −116.125 | −110.223 | −5.903 |  |
| Nb 98 | −4.02 | −116.127 | −110.279 | −5.848 |  |
| O 13 | −3.92 | −123.878 | −117.603 | −6.275 |  |
| O 11 | −3.92 | −123.870 | −117.602 | −6.268 |  |
| O 12 | −3.90 | −123.855 | −117.544 | −6.311 |  |
| O 14 | −3.84 | −124.072 | −117.716 | −6.356 |  |
| Ta 114 | −3.47 | −100.513 | −95.129 | −5.384 |  |
| Ta 113 | −3.45 | −100.494 | −95.151 | −5.344 |  |
| O 15 | −3.37 | −124.078 | −117.839 | −6.239 |  |
| K 77 | −3.37 | −84.990 | −78.575 | −6.415 |  |
| O 16 | −3.35 | −124.000 | −117.800 | −6.199 |  |
| K 78 | −3.32 | −85.117 | −78.599 | −6.517 |  |
| O 20 | −2.85 | −123.599 | −117.807 | −5.792 |  |
| O 17 | −2.85 | −123.316 | −117.543 | −5.773 |  |
| O 18 | −2.84 | −123.555 | −117.786 | −5.769 |  |
| O 19 | −2.81 | −123.332 | −117.562 | −5.770 |  |
| Ta 115 | −2.44 | −100.360 | −95.096 | −5.264 |  |
| Ru 107 | −2.39 | −106.197 | −100.824 | −5.374 |  |
| O 21 | −2.36 | −124.585 | −117.607 | −6.978 |  |
| O 22 | −2.35 | −124.821 | −117.872 | −6.949 |  |
| K 79 | −2.23 | −85.028 | −78.587 | −6.441 |  |
| K 80 | −2.22 | −85.069 | −78.587 | −6.481 |  |
| O 23 | −1.87 | −123.410 | −117.792 | −5.618 | yes |
| O 24 | −1.87 | −123.469 | −117.778 | −5.691 | yes |
| O 25 | −1.86 | −123.291 | −117.571 | −5.719 | yes |
| O 26 | −1.86 | −123.232 | −117.547 | −5.685 | yes |
| Ta 116 | −1.39 | −101.133 | −95.177 | −5.956 | yes |
| O 27 | −1.38 | −123.434 | −117.785 | −5.649 | yes |
| Nb 99 | −1.38 | −116.197 | −110.241 | −5.957 | yes |
| O 28 | −1.37 | −123.415 | −117.775 | −5.639 | yes |
| K 81 | −1.36 | −84.654 | −78.613 | −6.041 | yes |
| K 82 | −1.35 | −84.675 | −78.585 | −6.090 | yes |
| O 29 | −0.93 | −123.678 | −117.624 | −6.054 | yes |
| O 30 | −0.93 | −123.620 | −117.572 | −6.047 | yes |
| O 31 | −0.92 | −123.930 | −117.915 | −6.015 | yes |
| O 32 | −0.92 | −123.779 | −117.774 | −6.006 | yes |
| O 33 | −0.50 | −123.145 | −117.840 | −5.306 | yes |
| O 34 | −0.47 | −122.908 | −117.519 | −5.390 | yes |
| K 83 | −0.45 | −84.287 | −78.590 | −5.697 | yes |
| K 84 | −0.45 | −84.293 | −78.608 | −5.685 | yes |
| Ru 108 | −0.44 | −106.812 | −100.864 | −5.948 | yes |
| Nb 100 | −0.39 | −116.348 | −110.219 | −6.129 | yes |
| O 35 | −0.01 | −124.036 | −117.947 | −6.089 | yes |
| O 36 | −0.01 | −124.103 | −117.946 | −6.157 | yes |
| O 37 | 0.01 | −124.084 | −117.861 | −6.223 | yes |
| O 38 | 0.01 | −123.978 | −117.765 | −6.213 | yes |
| K 85 | 0.46 | −84.340 | −78.593 | −5.747 | yes |
| O 39 | 0.47 | −123.099 | −117.558 | −5.540 | yes |
| O 40 | 0.47 | −122.991 | −117.550 | −5.441 | yes |
| Ru 109 | 0.48 | −106.854 | −100.843 | −6.011 | yes |
| Ru 110 | 0.49 | −106.874 | −100.834 | −6.039 | yes |
| K 86 | 0.49 | −84.404 | −78.643 | −5.761 | yes |
| O 41 | 0.92 | −124.164 | −117.989 | −6.175 | yes |
| O 42 | 0.92 | −124.081 | −117.836 | −6.244 | yes |
| O 43 | 0.92 | −123.999 | −117.779 | −6.220 | yes |
| O 44 | 0.93 | −124.074 | −117.882 | −6.192 | yes |
| O 45 | 1.38 | −123.422 | −117.778 | −5.644 | yes |
| K 87 | 1.39 | −84.872 | −78.597 | −6.274 | yes |
| K 88 | 1.40 | −84.890 | −78.588 | −6.302 | yes |
| O 46 | 1.41 | −123.534 | −117.882 | −5.652 | yes |
| Nb 101 | 1.44 | −116.580 | −110.223 | −6.357 | yes |
| Nb 102 | 1.44 | −116.464 | −110.279 | −6.185 | yes |
| O 47 | 1.86 | −123.669 | −117.602 | −6.067 | yes |
| O 48 | 1.86 | −123.656 | −117.544 | −6.112 | yes |
| O 49 | 1.86 | −123.799 | −117.603 | −6.196 | yes |
| O 50 | 1.87 | −123.760 | −117.716 | −6.043 | yes |
| K 89 | 2.18 | −85.424 | −78.575 | −6.848 |  |
| K 90 | 2.29 | −85.457 | −78.599 | −6.857 |  |
| O 52 | 2.38 | −125.052 | −117.800 | −7.252 |  |
| O 51 | 2.41 | −125.182 | −117.839 | −7.343 |  |
| Ta 117 | 2.46 | −100.782 | −95.151 | −5.632 |  |
| Ta 118 | 2.46 | −100.810 | −95.129 | −5.681 |  |
| O 54 | 2.83 | −124.014 | −117.786 | −6.228 |  |
| O 53 | 2.83 | −123.703 | −117.543 | −6.160 |  |
| O 55 | 2.83 | −123.661 | −117.562 | −6.099 |  |
| O 56 | 2.84 | −123.951 | −117.807 | −6.144 |  |
| K 91 | 3.36 | −85.654 | −78.587 | −7.067 |  |
| O 58 | 3.37 | −124.581 | −117.872 | −6.709 |  |
| K 92 | 3.38 | −85.672 | −78.587 | −7.084 |  |
| O 57 | 3.39 | −124.620 | −117.607 | −7.013 |  |
| Ru 111 | 3.42 | −106.704 | −100.824 | −5.881 |  |
| Ta 119 | 3.49 | −100.890 | −95.096 | −5.794 |  |
| O 61 | 3.88 | −124.288 | −117.571 | −6.716 |  |
| O 60 | 3.91 | −124.361 | −117.778 | −6.583 |  |
| O 59 | 3.92 | −124.493 | −117.792 | −6.701 |  |
| O 62 | 3.92 | −124.134 | −117.547 | −6.587 |  |
| Nb 103 | 4.08 | −116.624 | −110.241 | −6.383 |  |
| Ta 120 | 4.08 | −101.617 | −95.177 | −6.441 |  |
| O 64 | 4.18 | −122.809 | −117.775 | −5.034 |  |
| O 63 | 4.18 | −122.881 | −117.785 | −5.096 |  |
| K 94 | 4.46 | −85.721 | −78.585 | −7.136 |  |
| K 93 | 4.63 | −85.586 | −78.613 | −6.973 |  |
| O 68 | 4.65 | −124.946 | −117.774 | −7.172 |  |
| O 67 | 4.91 | −125.177 | −117.915 | −7.262 |  |
| O 65 | 5.02 | −124.521 | −117.624 | −6.897 |  |
| Nb 104 | 5.05 | −115.812 | −110.219 | −5.593 |  |
| O 69 | 5.09 | −123.960 | −117.840 | −6.120 |  |
| Ru 112 | 5.10 | −106.807 | −100.864 | −5.943 |  |
| O 66 | 5.15 | −124.621 | −117.572 | −7.049 |  |
| O 70 | 5.16 | −123.225 | −117.519 | −5.706 |  |
| K 95 | 5.35 | −86.124 | −78.590 | −7.534 |  |
| K 96 | 5.36 | −86.113 | −78.608 | −7.505 |  |
| O 72 | 6.23 | −123.932 | −117.861 | −6.071 |  |
| O 71 | 6.31 | −125.862 | −117.947 | −7.915 |  |

The 44 inner atoms' mean shift is −5.937 eV, with a scatter of 0.245 about a slope that, if it went on, would drop 0.52 eV from the middle to a side.

No band edges are taken from this face, since its two sides differ, and its middle holds a field of about 0.09 V/Å, in a slab 11 Å thick. Its own highest filled level lies 4.90 and 4.52 eV under the vacuum below and above.

## The (001) face

The slab has 60 atoms in 1 repeat of the crystal, and as cut is 9.7 Å thick. No thicker one was run in DFT.

This is VASP's electrostatic energy of an electron, averaged over planes, on the slab's own zero. Each pair is a height above the slab's middle in Å and the energy in eV.

```
−12.12 4.456; −11.62 4.456; −11.12 4.456; −10.62 4.455; −10.12 4.455; −9.62 4.455; −9.12 4.455; −8.62 4.454; −8.12 4.454; −7.62 4.452; −7.12 4.443; −6.62 4.396; −6.12 4.098; −5.62 2.090; −5.12 0.257; −4.62 −2.236; −4.12 −6.047; −3.62 −7.301; −3.12 −6.359; −2.62 −8.416; −2.12 −5.934; −1.62 −5.425; −1.12 −6.344; −0.62 −7.335; −0.12 −5.727; 0.38 −5.987; 0.88 −8.099; 1.38 −5.716; 1.88 −5.077; 2.38 −8.309; 2.88 −6.834; 3.38 −6.854; 3.88 −6.799; 4.38 −5.051; 4.88 −0.138; 5.38 0.726; 5.88 3.275; 6.38 4.028; 6.88 4.137; 7.38 4.154; 7.88 4.157; 8.38 4.158; 8.88 4.158; 9.38 4.158; 9.88 4.159; 10.38 4.159; 10.88 4.159; 11.38 4.159; 11.88 4.159
```

The vacuum level, read 1.5 Å from the cell's edge, is 4.456 eV below the slab and 4.159 above it. It changes by 0.001 eV over the next 0.7 Å inward.

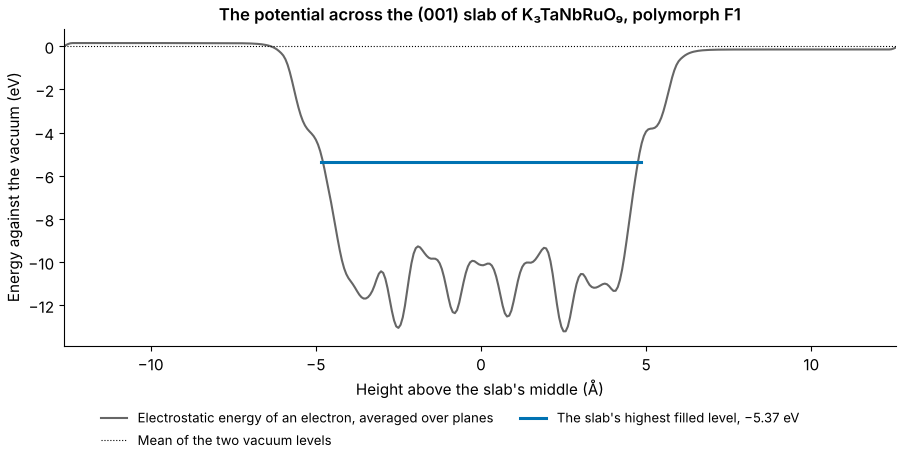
The potential across the (001) slab in r²SCAN+rVV10+U, with the slab's own highest filled level. The step at the cell's edge is the dipole correction.

VASP printed the potential at each atom's core, and the levels at the k-points of the slab's highest filled one and its lowest empty one:

```
 average (electrostatic) potential at core
       1-123.9035       2-125.9486       3-123.7690       4-123.3173       5-125.4066
       6-124.6903       7-125.0042       8-124.6456       9-124.9514      10-124.9478
      11-124.3043      12-124.4424      13-124.4642      14-124.6544      15-123.3794
      16-123.2885      17-124.4956      18-124.2791      19-124.5108      20-124.2943
      21-124.0989      22-123.4790      23-124.2426      24-124.4142      25-124.4392
      26-124.3683      27-124.9924      28-125.0099      29-124.8325      30-125.1721
      31-125.1051      32-125.4922      33-123.8708      34-123.6580      35-125.9511
      36-125.8018      37 -86.5251      38 -86.3716      39 -85.6911      40 -85.7191
      41 -85.3001      42 -85.5586      43 -85.3611      44 -85.3586      45 -85.8201
      46 -85.6497      47 -86.5342      48 -86.5770      49-115.7966      50-116.3573
      51-116.3989      52-116.2360      53-106.9873      54-107.3459      55-106.9838
      56-106.9157      57-101.2729      58-101.7834      59-101.8383      60-101.8532

 spin component 2
 k-point     5 :      -0.3333    0.3333    0.0000
  band No.  band energies     occupation 
    243      -1.4024      1.00000
    244      -1.3557      1.00000
    245      -1.0590      1.00000
    246      -0.2026      0.00000
    247       0.1185      0.00000
    248       0.1794      0.00000

 spin component 2
 k-point     1 :       0.0000    0.0000    0.0000
  band No.  band energies     occupation 
    243      -1.4021      1.00000
    244      -1.3219      1.00000
    245      -1.0738      1.00000
    246      -0.2194      0.00000
    247      -0.0202      0.00000
    248       0.0544      0.00000
```

The potential at each atom's core, in eV, is compared with that at the same site of the crystal. The atoms marked as inner give the shift between the two zeros, and the others show how far the face's influence reaches.

| Atom | Height (Å) | In the slab | In the crystal | Shift | Inner |
| --- | --- | --- | --- | --- | --- |
| O 1 | −5.38 | −123.903 | −117.861 | −6.043 |  |
| O 2 | −5.35 | −125.949 | −117.947 | −8.001 |  |
| K 38 | −4.59 | −86.372 | −78.599 | −7.772 |  |
| K 37 | −4.46 | −86.525 | −78.575 | −7.950 |  |
| O 3 | −3.98 | −123.769 | −117.839 | −5.930 |  |
| O 4 | −3.97 | −123.317 | −117.800 | −5.517 |  |
| Ru 53 | −3.89 | −106.987 | −100.864 | −6.123 |  |
| Nb 49 | −3.81 | −115.797 | −110.219 | −5.578 |  |
| O 6 | −3.48 | −124.690 | −117.572 | −7.118 |  |
| O 8 | −3.41 | −124.646 | −117.624 | −7.022 |  |
| O 5 | −3.33 | −125.407 | −117.915 | −7.491 |  |
| O 7 | −3.29 | −125.004 | −117.774 | −7.230 |  |
| Ta 57 | −2.57 | −101.273 | −95.177 | −6.096 |  |
| Nb 50 | −2.55 | −116.357 | −110.241 | −6.117 |  |
| O 10 | −2.49 | −124.948 | −117.882 | −7.066 |  |
| O 9 | −2.49 | −124.951 | −117.778 | −7.173 |  |
| K 40 | −2.46 | −85.719 | −78.588 | −7.131 |  |
| K 39 | −2.44 | −85.691 | −78.597 | −7.094 |  |
| O 11 | −1.62 | −124.304 | −117.547 | −6.757 | yes |
| O 12 | −1.62 | −124.442 | −117.571 | −6.871 | yes |
| O 13 | −1.60 | −124.464 | −117.778 | −6.686 | yes |
| O 14 | −1.60 | −124.654 | −117.792 | −6.862 | yes |
| K 41 | −0.82 | −85.300 | −78.593 | −6.707 | yes |
| Ta 58 | −0.81 | −101.783 | −95.096 | −6.687 | yes |
| K 42 | −0.81 | −85.559 | −78.643 | −6.915 | yes |
| O 15 | −0.80 | −123.379 | −117.550 | −5.829 | yes |
| O 16 | −0.80 | −123.288 | −117.558 | −5.730 | yes |
| Ru 54 | −0.79 | −107.346 | −100.824 | −6.522 | yes |
| O 17 | 0.00 | −124.496 | −117.807 | −6.688 | yes |
| O 18 | 0.00 | −124.279 | −117.543 | −6.736 | yes |
| O 19 | 0.00 | −124.511 | −117.786 | −6.725 | yes |
| O 20 | 0.00 | −124.294 | −117.562 | −6.732 | yes |
| O 21 | 0.79 | −124.099 | −117.840 | −6.259 | yes |
| Ta 59 | 0.80 | −101.838 | −95.151 | −6.688 | yes |
| Ta 60 | 0.81 | −101.853 | −95.129 | −6.724 | yes |
| O 22 | 0.81 | −123.479 | −117.519 | −5.960 | yes |
| K 43 | 0.82 | −85.361 | −78.590 | −6.771 | yes |
| K 44 | 0.82 | −85.359 | −78.608 | −6.750 | yes |
| O 23 | 1.61 | −124.243 | −117.544 | −6.698 | yes |
| O 24 | 1.62 | −124.414 | −117.603 | −6.811 | yes |
| O 25 | 1.63 | −124.439 | −117.716 | −6.723 | yes |
| O 26 | 1.63 | −124.368 | −117.602 | −6.766 | yes |
| K 45 | 2.48 | −85.820 | −78.613 | −7.207 |  |
| K 46 | 2.48 | −85.650 | −78.585 | −7.065 |  |
| O 28 | 2.52 | −125.010 | −117.775 | −7.234 |  |
| O 27 | 2.53 | −124.992 | −117.785 | −7.208 |  |
| Nb 52 | 2.55 | −116.236 | −110.279 | −5.957 |  |
| Nb 51 | 2.56 | −116.399 | −110.223 | −6.176 |  |
| O 29 | 3.32 | −124.832 | −117.779 | −7.053 |  |
| O 30 | 3.34 | −125.172 | −117.836 | −7.336 |  |
| O 31 | 3.37 | −125.105 | −117.882 | −7.223 |  |
| O 32 | 3.41 | −125.492 | −117.989 | −7.503 |  |
| Ru 56 | 3.92 | −106.916 | −100.834 | −6.082 |  |
| Ru 55 | 3.92 | −106.984 | −100.843 | −6.141 |  |
| O 34 | 4.00 | −123.658 | −117.872 | −5.786 |  |
| O 33 | 4.01 | −123.871 | −117.607 | −6.263 |  |
| K 47 | 4.40 | −86.534 | −78.587 | −7.948 |  |
| K 48 | 4.41 | −86.577 | −78.587 | −7.990 |  |
| O 36 | 5.34 | −125.802 | −117.946 | −7.855 |  |
| O 35 | 5.39 | −125.951 | −117.765 | −8.186 |  |

The 24 inner atoms' mean shift is −6.608 eV, with a scatter of 0.316 about a slope that, if it went on, would drop 0.06 eV from the middle to a side.

No band edges are taken from this face, since the inner cores' shifts scatter by 0.32 eV, so its middle isn't like the crystal. Its own highest filled level lies 5.52 and 5.22 eV under the vacuum below and above.

## Limits

The faces are clean and in vacuum. Water, adsorbates or another termination add dipoles, which would move these levels. Spin–orbit coupling is left out, and would move an edge that lies on a heavy element. An edge that lies in a shell with a U moves with that U, whose own error isn't in the bar, and multiplets are left out. (1 −1 1) gives no band edges, since its two sides differ, and its middle holds a field of about 0.09 V/Å, in a slab 11 Å thick. (001) gives no band edges, since the inner cores' shifts scatter by 0.32 eV, so its middle isn't like the crystal.

With the slabs' settings the crystal itself has forces of up to 0.93 eV/Å, so it is far from rest under U. No error bar covers that.
